# Carrier masses and polarons: Cr2Se2O7, polymorph S1

The bands are VASP's, in r²SCAN, with a Hubbard U where the polymorph has one.

The nominal charges in Cr2Se2O7 are Cr +3, Se +4 and O -2.

## Carrier masses and polarons of Cr2Se2O7 (S1)

The values are those of state S1, which stands for the polymorph.

### The bands

The cell, in Å, is the one relaxed in r²SCAN+rVV10, with 22 atoms. Tensors below are in its Cartesian frame, directions in square brackets are the nearest short multiples of its vectors, within 8°, and k-points are fractions of its reciprocal vectors.

```
    5.0804    -0.0300    -0.0080
    0.3767     7.2158     0.0016
    2.1843     2.0125     7.5046
```

The density was found in r²SCAN+U without spin–orbit coupling, in VASP, with plane waves to 500 eV on a 5×4×4 mesh. rVV10, which serves the forces, is left out. U − J is 2.2 eV on Cr d, as fixed by matching HSE06's moment in this compound. The moments were started opposed, as in the lowest of the calculated orders that fit this cell, and the cell ended with 0.0 μB. That state is kept at every temperature.

VASP printed these iterations, with the energy, its change and the residuals:

```
       N       E                     dE             d eps       ncg     rms          rms(c)
DAV:   1     0.363563309648E+04    0.36356E+04   -0.72670E+04 20040   0.183E+03
DAV:   2     0.511765923272E+03   -0.31239E+04   -0.30065E+04 24896   0.101E+03
DAV:   3    -0.175458707207E+03   -0.68722E+03   -0.63979E+03 31536   0.527E+02
DAV:   4    -0.307916416392E+03   -0.13246E+03   -0.12575E+03 33112   0.302E+02
DAV:   5    -0.326294348402E+03   -0.18378E+02   -0.17734E+02 33968   0.101E+02
DAV:   6    -0.329398153095E+03   -0.31038E+01   -0.29451E+01 33280   0.306E+01    0.495E+01
DAV:   7    -0.237904006288E+03    0.91494E+02   -0.10872E+02 32000   0.111E+02    0.251E+01
DAV:   8    -0.236241311958E+03    0.16627E+01   -0.36942E+01 33136   0.503E+01    0.188E+01
DAV:   9    -0.236973158158E+03   -0.73185E+00   -0.51563E+00 34232   0.171E+01    0.133E+01
DAV:  10    -0.237478748621E+03   -0.50559E+00   -0.36987E+00 33376   0.163E+01    0.476E+00
DAV:  11    -0.237675259494E+03   -0.19651E+00   -0.81211E-01 31632   0.745E+00    0.200E+00
DAV:  12    -0.237654386327E+03    0.20873E-01   -0.15058E-01 34600   0.364E+00    0.104E+00
DAV:  13    -0.237658137288E+03   -0.37510E-02   -0.70016E-02 33600   0.205E+00    0.395E-01
DAV:  14    -0.237658431949E+03   -0.29466E-03   -0.10918E-02 33416   0.151E+00    0.204E-01
DAV:  15    -0.237658850816E+03   -0.41887E-03   -0.27617E-03 31056   0.432E-01    0.111E-01
DAV:  16    -0.237659100463E+03   -0.24965E-03   -0.42565E-04 20768   0.308E-01    0.444E-02
DAV:  17    -0.237659189424E+03   -0.88961E-04   -0.49284E-04 25440   0.179E-01    0.284E-02
DAV:  18    -0.237659190762E+03   -0.13379E-05   -0.35687E-05 14936   0.103E-01
   1 F= -.23765919E+03 E0= -.23765919E+03  d E =-.175524E-33  mag=     0.0000
```

Transport needs the bands' slopes within a few kT of each edge, which a uniform mesh smooths over where a valley is narrow. So the levels were found on an 8×6×6 mesh, and its spacing was then halved, up to three times, wherever a band bends sharply near an edge. That gave 280 distinct k-points, 148 of them on the uniform mesh. 14 valence and 14 conduction levels come within 1.2 eV of the edges, and BoltzTraP2 fitted each by a Fourier series that reaches 83 Å in real space. The density, the levels and the fit took 4350 s on 16 CPUs (AMD EPYC).

These are the levels in eV that VASP returned at the 160 k-points that come nearest to either edge, with the nearest first. V1 is the highest valence level and C1 the lowest conduction level.

| k | V3 | V2 | V1 | C1 | C2 | C3 |
| --- | --- | --- | --- | --- | --- | --- |
| (0.5, 0, 0.5) | 3.3240 | 3.8449 | 3.8449 | 7.0362 | 7.0363 | 7.0834 |
| (0.5, 0.5, 0) | 3.4415 | 3.7599 | 3.7599 | 6.7587 | 6.7587 | 7.1610 |
| (0.5, 0.417, 0.083) | 3.4316 | 3.7659 | 3.7659 | 6.7596 | 6.7596 | 7.1711 |
| (0.5, 0, 0.333) | 3.3366 | 3.8428 | 3.8428 | 7.0166 | 7.0167 | 7.1147 |
| (0.438, 0.417, 0.083) | 3.4375 | 3.7601 | 3.7601 | 6.7627 | 6.7628 | 7.1436 |
| (0.438, 0.5, 0) | 3.4410 | 3.7575 | 3.7575 | 6.7632 | 6.7632 | 7.1548 |
| (0.5, 0, 0.167) | 3.3621 | 3.8390 | 3.8390 | 7.0004 | 7.0007 | 7.1946 |
| (0.5, 0, 0) | 3.3749 | 3.8375 | 3.8375 | 6.9984 | 6.9985 | 7.2456 |
| (0.438, −0.417, −0.083) | 3.4247 | 3.7669 | 3.7669 | 6.7663 | 6.7663 | 7.1900 |
| (0.5, 0.5, 0.083) | 3.4385 | 3.7595 | 3.7595 | 6.7669 | 6.7670 | 7.1590 |
| (0.375, 0, 0.5) | 3.3239 | 3.8360 | 3.8360 | 7.0234 | 7.0234 | 7.1258 |
| (0.375, 0, 0.333) | 3.3381 | 3.8350 | 3.8350 | 6.9790 | 6.9790 | 7.1685 |
| (0.5, 0.417, 0.167) | 3.4225 | 3.7653 | 3.7653 | 6.7685 | 6.7686 | 7.1721 |
| (0.438, 0.5, −0.083) | 3.4359 | 3.7586 | 3.7586 | 6.7689 | 6.7689 | 7.1763 |
| (0.5, 0.417, 0) | 3.4355 | 3.7659 | 3.7659 | 6.7690 | 6.7691 | 7.1624 |
| (0.438, 0.417, 0) | 3.4394 | 3.7613 | 3.7613 | 6.7696 | 6.7697 | 7.1497 |
| (0.375, 0, −0.333) | 3.3308 | 3.8320 | 3.8320 | 7.0824 | 7.0824 | 7.0948 |
| (0.375, 0.417, 0.083) | 3.4416 | 3.7507 | 3.7507 | 6.7726 | 6.7727 | 7.1373 |
| (0.5, 0.333, 0.167) | 3.4070 | 3.7819 | 3.7819 | 6.7732 | 6.7732 | 7.2023 |
| (0.438, −0.417, −0.167) | 3.4146 | 3.7671 | 3.7671 | 6.7739 | 6.7739 | 7.2075 |
| (0.438, 0.417, 0.167) | 3.4302 | 3.7590 | 3.7590 | 6.7740 | 6.7740 | 7.1448 |
| (0.375, 0, 0.167) | 3.3554 | 3.8293 | 3.8293 | 6.9740 | 6.9741 | 7.2292 |
| (0.438, 0.5, 0.083) | 3.4403 | 3.7558 | 3.7558 | 6.7742 | 6.7743 | 7.1380 |
| (0.438, 0.333, 0.167) | 3.4167 | 3.7746 | 3.7746 | 6.7745 | 6.7745 | 7.1759 |
| (0.438, 0.333, 0.083) | 3.4242 | 3.7750 | 3.7750 | 6.7753 | 6.7757 | 7.1639 |
| (0.375, 0, −0.167) | 3.3512 | 3.8280 | 3.8280 | 7.0499 | 7.0500 | 7.1943 |
| (0.5, 0.333, 0.083) | 3.4158 | 3.7820 | 3.7820 | 6.7762 | 6.7763 | 7.1915 |
| (0.375, 0.5, 0) | 3.4397 | 3.7508 | 3.7508 | 6.7765 | 6.7766 | 7.1426 |
| (0.375, 0, 0) | 3.3607 | 3.8265 | 3.8265 | 7.0026 | 7.0028 | 7.2761 |
| (0.438, −0.417, 0) | 3.4305 | 3.7655 | 3.7655 | 6.7775 | 6.7775 | 7.1604 |
| (0.375, 0.417, 0) | 3.4414 | 3.7526 | 3.7526 | 6.7779 | 6.7782 | 7.1387 |
| (0.5, 0.167, 0.5) | 3.3404 | 3.8239 | 3.8239 | 7.0045 | 7.0048 | 7.1226 |
| (0.5, 0.167, 0.333) | 3.3521 | 3.8232 | 3.8232 | 6.8982 | 6.8984 | 7.2054 |
| (0.5, 0.167, −0.333) | 3.3518 | 3.8225 | 3.8225 | 7.0566 | 7.0567 | 7.1082 |
| (0.375, 0.333, 0.083) | 3.4296 | 3.7642 | 3.7642 | 6.7815 | 6.7816 | 7.1557 |
| (0.375, 0.5, −0.083) | 3.4330 | 3.7530 | 3.7530 | 6.7817 | 6.7818 | 7.1699 |
| (0.5, 0.167, 0.167) | 3.3751 | 3.8216 | 3.8216 | 6.8628 | 6.8628 | 7.2800 |
| (0.375, 0.333, 0.167) | 3.4240 | 3.7640 | 3.7640 | 6.7829 | 6.7831 | 7.1728 |
| (0.5, 0.167, −0.167) | 3.3740 | 3.8202 | 3.8202 | 7.0062 | 7.0062 | 7.1262 |
| (0.5, 0.167, 0) | 3.3857 | 3.8201 | 3.8201 | 6.9119 | 6.9120 | 7.2193 |
| (0.438, −0.333, −0.167) | 3.3963 | 3.7842 | 3.7843 | 6.7836 | 6.7837 | 7.2285 |
| (0.375, −0.167, 0.5) | 3.3244 | 3.8197 | 3.8197 | 7.0462 | 7.0463 | 7.0731 |
| (0.375, −0.167, 0.333) | 3.3405 | 3.8191 | 3.8191 | 7.0183 | 7.0185 | 7.1581 |
| (0.375, −0.417, −0.083) | 3.4184 | 3.7627 | 3.7627 | 6.7847 | 6.7847 | 7.1818 |
| (0.375, 0.417, 0.167) | 3.4365 | 3.7496 | 3.7496 | 6.7854 | 6.7854 | 7.1468 |
| (0.375, −0.167, −0.333) | 3.3318 | 3.8180 | 3.8180 | 6.9506 | 6.9506 | 7.1599 |
| (0.375, −0.167, −0.167) | 3.3512 | 3.8169 | 3.8169 | 6.9132 | 6.9133 | 7.2760 |
| (0.312, 0.417, 0.083) | 3.4435 | 3.7395 | 3.7395 | 6.7869 | 6.7869 | 7.1497 |
| (0.438, −0.333, −0.083) | 3.4059 | 3.7838 | 3.7838 | 6.7874 | 6.7876 | 7.2070 |
| (0.375, −0.167, 0.167) | 3.3604 | 3.8158 | 3.8158 | 7.0003 | 7.0004 | 7.1394 |
| (0.375, 0.5, 0.083) | 3.4412 | 3.7484 | 3.7484 | 6.7879 | 6.7882 | 7.1304 |
| (0.375, −0.167, 0) | 3.3636 | 3.8153 | 3.8153 | 6.9410 | 6.9411 | 7.2088 |
| (0.25, 0, 0.333) | 3.3416 | 3.8131 | 3.8131 | 6.9609 | 6.9609 | 7.1736 |
| (0.25, 0, 0.5) | 3.3265 | 3.8128 | 3.8128 | 6.9928 | 6.9929 | 7.1609 |
| (0.438, 0.5, −0.167) | 3.4260 | 3.7588 | 3.7588 | 6.7908 | 6.7909 | 7.1896 |
| (0.5, 0.5, 0.167) | 3.4299 | 3.7585 | 3.7585 | 6.7910 | 6.7911 | 7.1548 |
| (0.375, 0.167, 0.5) | 3.3549 | 3.8122 | 3.8122 | 6.9974 | 6.9974 | 7.1543 |
| (0.312, 0.333, 0.083) | 3.4316 | 3.7516 | 3.7516 | 6.7921 | 6.7921 | 7.1711 |
| (0.5, 0.333, 0.25) | 3.3952 | 3.7812 | 3.7812 | 6.7921 | 6.7921 | 7.2033 |
| (0.312, 0.417, 0) | 3.4412 | 3.7416 | 3.7416 | 6.7926 | 6.7926 | 7.1407 |
| (0.375, −0.417, −0.167) | 3.4083 | 3.7639 | 3.7639 | 6.7927 | 6.7927 | 7.2172 |
| (0.438, 0.417, −0.083) | 3.4355 | 3.7621 | 3.7621 | 6.7931 | 6.7931 | 7.1600 |
| (0.375, 0.167, 0.333) | 3.3678 | 3.8101 | 3.8101 | 6.8918 | 6.8919 | 7.2411 |
| (0.375, 0.167, −0.333) | 3.3596 | 3.8097 | 3.8097 | 7.0712 | 7.0714 | 7.1075 |
| (0.312, 0.333, 0.167) | 3.4283 | 3.7519 | 3.7519 | 6.7943 | 6.7944 | 7.1936 |
| (0.375, −0.417, 0) | 3.4255 | 3.7606 | 3.7606 | 6.7950 | 6.7950 | 7.1472 |
| (0.5, 0.417, 0.25) | 3.4102 | 3.7642 | 3.7642 | 6.7953 | 6.7953 | 7.1659 |
| (0.438, 0.333, 0.25) | 3.4057 | 3.7745 | 3.7745 | 6.7954 | 6.7955 | 7.1841 |
| (0.5, 0.417, −0.083) | 3.4336 | 3.7652 | 3.7652 | 6.7954 | 6.7954 | 7.1494 |
| (0.312, 0.5, 0) | 3.4378 | 3.7413 | 3.7413 | 6.7971 | 6.7972 | 7.1357 |
| (0.438, 0.333, 0) | 3.4268 | 3.7755 | 3.7755 | 6.7972 | 6.7973 | 7.1551 |
| (0.25, 0, −0.333) | 3.3245 | 3.8058 | 3.8058 | 7.0556 | 7.0556 | 7.1900 |
| (0.375, 0.167, −0.167) | 3.3790 | 3.8058 | 3.8058 | 7.0086 | 7.0086 | 7.1457 |
| (0.25, 0, 0.167) | 3.3535 | 3.8054 | 3.8054 | 6.9681 | 6.9682 | 7.2294 |
| (0.375, 0.167, 0.167) | 3.3849 | 3.8054 | 3.8054 | 6.8571 | 6.8572 | 7.2709 |
| (0.312, 0.417, 0.167) | 3.4406 | 3.7389 | 3.7389 | 6.7989 | 6.7989 | 7.1691 |
| (0.438, −0.25, −0.167) | 3.3774 | 3.8044 | 3.8044 | 6.8208 | 6.8209 | 7.2617 |
| (0.438, −0.417, −0.25) | 3.4023 | 3.7663 | 3.7663 | 6.7995 | 6.7995 | 7.1983 |
| (0.438, −0.25, −0.083) | 3.3861 | 3.8038 | 3.8038 | 6.8316 | 6.8316 | 7.2316 |
| (0.375, 0.167, 0) | 3.3902 | 3.8036 | 3.8036 | 6.9054 | 6.9054 | 7.2273 |
| (0.5, 0.333, 0) | 3.4200 | 3.7816 | 3.7816 | 6.8000 | 6.8001 | 7.1706 |
| (0.375, 0.417, −0.083) | 3.4358 | 3.7546 | 3.7546 | 6.8003 | 6.8005 | 7.1553 |
| (0.438, 0.5, 0.167) | 3.4338 | 3.7542 | 3.7542 | 6.8004 | 6.8005 | 7.1326 |
| (0.438, −0.25, 0) | 3.3907 | 3.8026 | 3.8026 | 6.8621 | 6.8622 | 7.1887 |
| (0.5, 0.25, 0.167) | 3.3894 | 3.8026 | 3.8026 | 6.8059 | 6.8061 | 7.2492 |
| (0.375, 0.333, 0) | 3.4303 | 3.7653 | 3.7653 | 6.8012 | 6.8013 | 7.1435 |
| (0.5, 0.25, 0.083) | 3.3976 | 3.8022 | 3.8022 | 6.8173 | 6.8173 | 7.2260 |
| (0.438, −0.333, −0.25) | 3.3849 | 3.7836 | 3.7836 | 6.8014 | 6.8014 | 7.2277 |
| (0.5, 0.25, 0) | 3.4010 | 3.8016 | 3.8016 | 6.8497 | 6.8498 | 7.1908 |
| (0.25, −0.167, 0.333) | 3.3379 | 3.8015 | 3.8015 | 6.9994 | 6.9994 | 7.1755 |
| (0.438, 0.417, 0.25) | 3.4188 | 3.7582 | 3.7582 | 6.8022 | 6.8022 | 7.1467 |
| (0.5, 0.25, −0.083) | 3.3991 | 3.8009 | 3.8009 | 6.8974 | 6.8975 | 7.1527 |
| (0.25, 0, −0.167) | 3.3338 | 3.8005 | 3.8005 | 7.0907 | 7.0907 | 7.1950 |
| (0.375, 0.5, −0.167) | 3.4225 | 3.7543 | 3.7543 | 6.8030 | 6.8030 | 7.2024 |
| (0.375, −0.25, −0.167) | 3.3661 | 3.8004 | 3.8004 | 6.8495 | 6.8495 | 7.2660 |
| (0.438, 0.25, 0.167) | 3.3990 | 3.7955 | 3.7955 | 6.8032 | 6.8034 | 7.2351 |
| (0.25, 0, 0) | 3.3486 | 3.7999 | 3.7999 | 7.0182 | 7.0185 | 7.2443 |
| (0.25, −0.167, 0.5) | 3.3229 | 3.7998 | 3.7998 | 7.0180 | 7.0181 | 7.1452 |
| (0.375, −0.25, −0.083) | 3.3748 | 3.7996 | 3.7996 | 6.8567 | 6.8567 | 7.2254 |
| (0.312, 0.5, −0.083) | 3.4303 | 3.7441 | 3.7441 | 6.8045 | 6.8045 | 7.1516 |
| (0.375, 0.333, 0.25) | 3.4145 | 3.7648 | 3.7648 | 6.8052 | 6.8052 | 7.1804 |
| (0.25, 0.417, 0.083) | 3.4434 | 3.7286 | 3.7286 | 6.8057 | 6.8057 | 7.1582 |
| (0.438, −0.417, 0.083) | 3.4308 | 3.7637 | 3.7637 | 6.8058 | 6.8058 | 7.1345 |
| (0.312, 0.5, 0.083) | 3.4411 | 3.7389 | 3.7389 | 6.8062 | 6.8063 | 7.1344 |
| (0.25, 0.333, 0.083) | 3.4312 | 3.7395 | 3.7395 | 6.8066 | 6.8066 | 7.1804 |
| (0.25, −0.167, 0.167) | 3.3569 | 3.7967 | 3.7967 | 7.0040 | 7.0041 | 7.1580 |
| (0.375, −0.333, −0.167) | 3.3874 | 3.7810 | 3.7810 | 6.8080 | 6.8080 | 7.2366 |
| (0.438, 0.25, −0.083) | 3.4054 | 3.7953 | 3.7953 | 6.8925 | 6.8925 | 7.1550 |
| (0.438, 0.25, 0.083) | 3.4060 | 3.7951 | 3.7951 | 6.8129 | 6.8130 | 7.2100 |
| (0.25, 0.333, 0.167) | 3.4300 | 3.7404 | 3.7404 | 6.8084 | 6.8084 | 7.1865 |
| (0.438, 0.25, 0) | 3.4083 | 3.7950 | 3.7950 | 6.8447 | 6.8448 | 7.1811 |
| (0.375, 0.25, 0.167) | 3.4049 | 3.7846 | 3.7846 | 6.8086 | 6.8086 | 7.2299 |
| (0.25, −0.167, −0.333) | 3.3260 | 3.7943 | 3.7943 | 7.0392 | 7.0392 | 7.1223 |
| (0.375, −0.333, −0.083) | 3.3970 | 3.7801 | 3.7801 | 6.8099 | 6.8100 | 7.1988 |
| (0.312, 0.333, 0) | 3.4305 | 3.7529 | 3.7529 | 6.8104 | 6.8105 | 7.1503 |
| (0.25, −0.167, 0) | 3.3566 | 3.7927 | 3.7927 | 6.9899 | 6.9899 | 7.1809 |
| (0.438, −0.333, 0) | 3.4116 | 3.7825 | 3.7825 | 6.8112 | 6.8112 | 7.1702 |
| (0.25, −0.167, −0.167) | 3.3377 | 3.7922 | 3.7922 | 6.9974 | 6.9976 | 7.2035 |
| (0.312, −0.25, −0.167) | 3.3590 | 3.7910 | 3.7910 | 6.8891 | 6.8893 | 7.2410 |
| (0.25, 0.417, 0) | 3.4397 | 3.7304 | 3.7304 | 6.8132 | 6.8134 | 7.1485 |
| (0.375, 0.417, 0.25) | 3.4268 | 3.7496 | 3.7496 | 6.8139 | 6.8139 | 7.1522 |
| (0.375, 0.5, 0.167) | 3.4371 | 3.7468 | 3.7468 | 6.8141 | 6.8144 | 7.1345 |
| (0.25, 0.167, 0.5) | 3.3641 | 3.7892 | 3.7892 | 6.9910 | 6.9910 | 7.1184 |
| (0.25, 0.417, 0.167) | 3.4426 | 3.7288 | 3.7288 | 6.8153 | 6.8155 | 7.1647 |
| (0.125, 0, 0.333) | 3.3478 | 3.7881 | 3.7881 | 6.9645 | 6.9646 | 7.1603 |
| (0.312, 0.417, −0.083) | 3.4347 | 3.7444 | 3.7444 | 6.8156 | 6.8157 | 7.1453 |
| (0.125, 0, 0.5) | 3.3342 | 3.7876 | 3.7876 | 6.9712 | 6.9712 | 7.1868 |
| (0.375, 0.25, 0.083) | 3.4102 | 3.7840 | 3.7840 | 6.8160 | 6.8161 | 7.2015 |
| (0.312, 0.333, 0.25) | 3.4207 | 3.7537 | 3.7537 | 6.8164 | 6.8166 | 7.1878 |
| (0.25, 0.167, 0.333) | 3.3767 | 3.7867 | 3.7867 | 6.8981 | 6.8982 | 7.1998 |
| (0.312, 0.25, 0.167) | 3.4078 | 3.7718 | 3.7718 | 6.8173 | 6.8173 | 7.2282 |
| (0.375, −0.417, −0.25) | 3.3974 | 3.7636 | 3.7636 | 6.8178 | 6.8178 | 7.2242 |
| (0.375, 0.25, −0.083) | 3.4074 | 3.7854 | 3.7854 | 6.8926 | 6.8927 | 7.1501 |
| (0.25, 0.167, −0.333) | 3.3614 | 3.7847 | 3.7847 | 7.0559 | 7.0559 | 7.1200 |
| (0.375, 0.25, 0) | 3.4111 | 3.7843 | 3.7843 | 6.8455 | 6.8456 | 7.1716 |
| (0.312, −0.417, 0) | 3.4215 | 3.7522 | 3.7522 | 6.8208 | 6.8209 | 7.1348 |
| (0.125, 0, 0.167) | 3.3613 | 3.7816 | 3.7816 | 6.9931 | 6.9933 | 7.1777 |
| (0.375, −0.417, 0.083) | 3.4278 | 3.7582 | 3.7582 | 6.8223 | 6.8224 | 7.1252 |
| (0.5, 0.333, −0.083) | 3.4187 | 3.7808 | 3.7808 | 6.8405 | 6.8405 | 7.1462 |
| (0.375, −0.333, −0.25) | 3.3774 | 3.7807 | 3.7807 | 6.8259 | 6.8260 | 7.2436 |
| (0.5, 0.333, 0.333) | 3.3835 | 3.7804 | 3.7804 | 6.8313 | 6.8314 | 7.1980 |
| (0.125, 0, −0.333) | 3.3318 | 3.7803 | 3.7803 | 7.0297 | 7.0300 | 7.2072 |
| (0.5, 0.333, −0.167) | 3.4119 | 3.7801 | 3.7801 | 6.8919 | 6.8922 | 7.1249 |
| (0.312, 0.25, 0.083) | 3.4108 | 3.7706 | 3.7706 | 6.8234 | 6.8234 | 7.2085 |
| (0.312, −0.417, −0.167) | 3.4049 | 3.7561 | 3.7561 | 6.8237 | 6.8238 | 7.1949 |
| (0.375, −0.333, −0.333) | 3.3692 | 3.7797 | 3.7797 | 6.8619 | 6.8619 | 7.2089 |
| (0.25, 0.167, 0.167) | 3.3855 | 3.7793 | 3.7793 | 6.8696 | 6.8698 | 7.2383 |
| (0.25, 0.5, 0) | 3.4359 | 3.7311 | 3.7311 | 6.8242 | 6.8243 | 7.1361 |
| (0.5, 0.333, −0.333) | 3.3882 | 3.7792 | 3.7792 | 6.9852 | 6.9852 | 7.1305 |
| (0.25, 0.167, −0.167) | 3.3716 | 3.7790 | 3.7790 | 7.0154 | 7.0155 | 7.1513 |
| (0.5, 0.333, 0.5) | 3.3729 | 3.7790 | 3.7790 | 6.9442 | 6.9443 | 7.1742 |
| (0.25, 0.333, 0) | 3.4286 | 3.7406 | 3.7406 | 6.8246 | 6.8248 | 7.1638 |
| (0.375, −0.333, 0) | 3.4038 | 3.7783 | 3.7783 | 6.8314 | 6.8314 | 7.1579 |
| (0.438, 0.5, −0.25) | 3.4132 | 3.7580 | 3.7580 | 6.8259 | 6.8259 | 7.1841 |
| (0.125, −0.167, 0.333) | 3.3459 | 3.7775 | 3.7775 | 6.9970 | 6.9971 | 7.1816 |
| (0.375, −0.333, 0.5) | 3.3662 | 3.7775 | 3.7775 | 6.9660 | 6.9660 | 7.1303 |
| (0.312, 0.417, 0.25) | 3.4331 | 3.7401 | 3.7401 | 6.8261 | 6.8261 | 7.1669 |
| (0, 0, 0.5) | 3.3389 | 3.7770 | 3.7770 | 6.9697 | 6.9698 | 7.2064 |
| (0.312, 0.5, −0.167) | 3.4204 | 3.7462 | 3.7462 | 6.8269 | 6.8269 | 7.1805 |
| (0.188, 0.333, 0.083) | 3.4296 | 3.7302 | 3.7302 | 6.8271 | 6.8271 | 7.1711 |

BoltzTraP2 returned 3.8449 eV for the valence band's top and 6.7586 eV for the conduction band's bottom. Their difference is a gap of 2.914 eV, against 1.583 eV in the run that relaxed the cell, which had rVV10 and other settings, and no Hubbard term. The gap is left as it is, with no hybrid's correction.

A series can swing between its points, so 40 further k-points beside the edges were calculated and kept out of the fit:

| k | V1 calculated | V1 fitted | C1 calculated | C1 fitted |
| --- | --- | --- | --- | --- |
| (0.379, −0.012, 0.493) | 3.8368 | 3.8368 | 7.0230 | 7.0232 |
| (0.355, −0.009, −0.481) | 3.8330 | 3.8330 | 7.0265 | 7.0318 |
| (0.363, 0.032, 0.453) | 3.8330 | 3.8330 | 6.9993 | 6.9961 |
| (0.324, 0.059, −0.462) | 3.8226 | 3.8225 | 7.0256 | 7.0311 |
| (0.379, 0.322, 0.159) | 3.7674 | 3.7674 | 6.7835 | 6.7835 |
| (0.355, 0.325, 0.185) | 3.7624 | 3.7624 | 6.7908 | 6.7908 |
| (0.363, 0.365, 0.12) | 3.7554 | 3.7553 | 6.7771 | 6.7770 |
| (0.324, 0.392, 0.205) | 3.7441 | 3.7440 | 6.8021 | 6.8020 |
| (0.379, 0.488, −0.007) | 3.7509 | 3.7510 | 6.7745 | 6.7745 |
| (0.355, 0.491, 0.019) | 3.7470 | 3.7470 | 6.7819 | 6.7820 |
| (0.363, −0.468, −0.047) | 3.7531 | 3.7531 | 6.7826 | 6.7826 |
| (0.324, −0.441, 0.038) | 3.7486 | 3.7486 | 6.8143 | 6.8144 |
| (−0.496, −0.012, −0.007) | 3.8374 | 3.8374 | 6.9973 | 6.9974 |
| (0.48, −0.009, 0.019) | 3.8372 | 3.8372 | 6.9984 | 6.9976 |
| (0.488, 0.032, −0.047) | 3.8367 | 3.8366 | 7.0022 | 7.0000 |
| (0.449, 0.059, 0.038) | 3.8323 | 3.8324 | 6.9686 | 6.9710 |
| (−0.496, −0.012, 0.159) | 3.8388 | 3.8387 | 7.0083 | 7.0070 |
| (0.48, −0.009, 0.185) | 3.8392 | 3.8391 | 7.0006 | 6.9994 |
| (0.488, 0.032, 0.12) | 3.8375 | 3.8375 | 6.9767 | 6.9783 |
| (0.449, 0.059, 0.205) | 3.8351 | 3.8350 | 6.9424 | 6.9436 |
| (−0.496, −0.012, 0.326) | 3.8425 | 3.8425 | 7.0246 | 7.0241 |
| (0.48, −0.009, 0.352) | 3.8431 | 3.8431 | 7.0168 | 7.0158 |
| (0.488, 0.032, 0.286) | 3.8409 | 3.8409 | 6.9815 | 6.9836 |
| (0.449, 0.059, 0.371) | 3.8390 | 3.8391 | 6.9733 | 6.9745 |
| (−0.496, −0.012, 0.493) | 3.8447 | 3.8448 | 7.0364 | 7.0363 |
| (0.48, −0.009, −0.481) | 3.8445 | 3.8446 | 7.0375 | 7.0359 |
| (0.488, 0.032, 0.453) | 3.8437 | 3.8438 | 7.0235 | 7.0238 |
| (0.449, 0.059, −0.462) | 3.8396 | 3.8397 | 7.0383 | 7.0389 |
| (−0.496, 0.322, 0.159) | 3.7851 | 3.7850 | 6.7759 | 6.7760 |
| (0.48, 0.325, 0.185) | 3.7820 | 3.7820 | 6.7768 | 6.7769 |
| (0.488, 0.365, 0.12) | 3.7739 | 3.7740 | 6.7644 | 6.7644 |
| (0.449, 0.392, 0.205) | 3.7638 | 3.7638 | 6.7793 | 6.7791 |
| (−0.496, 0.488, −0.007) | 3.7600 | 3.7600 | 6.7592 | 6.7593 |
| (0.48, 0.491, 0.019) | 3.7595 | 3.7595 | 6.7593 | 6.7593 |
| (0.488, −0.468, −0.047) | 3.7609 | 3.7610 | 6.7589 | 6.7589 |
| (0.449, −0.441, 0.038) | 3.7619 | 3.7618 | 6.7777 | 6.7778 |
| (−0.496, 0.488, 0.159) | 3.7590 | 3.7590 | 6.7837 | 6.7837 |
| (0.48, 0.491, 0.185) | 3.7573 | 3.7573 | 6.7967 | 6.7967 |
| (0.488, −0.468, 0.12) | 3.7596 | 3.7595 | 6.7883 | 6.7882 |
| (0.449, −0.441, 0.205) | 3.7587 | 3.7587 | 6.8488 | 6.8488 |

Over all the bands, weighted by how near each level is to its edge, the root mean square miss is 0.6 meV. The series doesn't overshoot the calculated edges.

### Valleys and band edges

A valley is a minimum of a band's distance from the gap. Minima with a barrier of under 15 meV between them count as one valley, which is placed at a point of symmetry if it holds one, and its depth is that of its lowest point. These lie within 0.3 eV of their edge. Copies are those that symmetry makes, less any that are joined in that way, and more copies or bands hold more carriers at the same energy. Each band here holds one electron to a cell, since the two spins are counted apart.

| Carriers | k | Depth (eV) | Copies | Bands |
| --- | --- | --- | --- | --- |
| holes | (0.5, 0, 0.5) | 0.000 | 1 | 2 |
| electrons | (0.5, 0.5, 0) | 0.000 | 1 | 2 |

The highest valence band is 0.13 eV wide among the calculated points, and the lowest conduction band 0.35 eV.

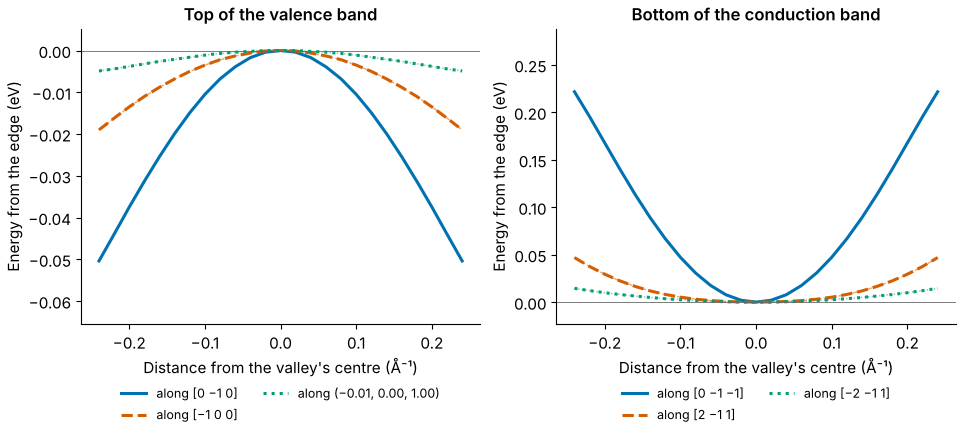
The interpolated bands of Cr2Se2O7 (S1) near each edge, in r²SCAN+U, along the three principal axes of that side's conductivity. Thick lines are the band at the edge, and thin ones any of the next three that come into view. The two panels have their own scales.

The band at the holes' edge, in eV from that edge, through k = (0.5, 0, 0.5):

| Distance (Å⁻¹) | Along [0 −1 0] | Along [−1 0 0] | Along (−0.01, 0.00, 1.00) |
| --- | --- | --- | --- |
| −0.24 | −0.0504 | −0.0190 | −0.0049 |
| −0.22 | −0.0440 | −0.0162 | −0.0044 |
| −0.20 | −0.0375 | −0.0135 | −0.0038 |
| −0.18 | −0.0313 | −0.0110 | −0.0032 |
| −0.16 | −0.0254 | −0.0088 | −0.0026 |
| −0.14 | −0.0199 | −0.0068 | −0.0021 |
| −0.12 | −0.0149 | −0.0050 | −0.0016 |
| −0.10 | −0.0105 | −0.0035 | −0.0011 |
| −0.08 | −0.0068 | −0.0022 | −0.0007 |
| −0.06 | −0.0039 | −0.0013 | −0.0004 |
| −0.04 | −0.0017 | −0.0006 | −0.0002 |
| −0.02 | −0.0004 | −0.0001 | 0.0000 |
| 0.00 | 0.0000 | 0.0000 | 0.0000 |
| 0.02 | −0.0004 | −0.0001 | 0.0000 |
| 0.04 | −0.0017 | −0.0006 | −0.0002 |
| 0.06 | −0.0039 | −0.0013 | −0.0004 |
| 0.08 | −0.0068 | −0.0022 | −0.0007 |
| 0.10 | −0.0105 | −0.0035 | −0.0011 |
| 0.12 | −0.0149 | −0.0050 | −0.0016 |
| 0.14 | −0.0199 | −0.0068 | −0.0021 |
| 0.16 | −0.0254 | −0.0088 | −0.0026 |
| 0.18 | −0.0313 | −0.0110 | −0.0032 |
| 0.20 | −0.0375 | −0.0135 | −0.0038 |
| 0.22 | −0.0440 | −0.0162 | −0.0044 |
| 0.24 | −0.0504 | −0.0190 | −0.0049 |

Its rise is its mean move away from the gap at ±0.04 Å⁻¹, and a parabola has m/mₑ = 3.81 eV Å² × k² over that rise. These masses are the fitted series' at this one point, and the next section's average over all the warm carriers. A rise that is smaller than the fit's miss of 0.6 meV gives only a rough one.

| Along | Rise (meV) | Mass (mₑ) |
| --- | --- | --- |
| [0 −1 0] | 1.70 | 3.6 |
| [−1 0 0] | 0.60 | 10 |
| (−0.01, 0.00, 1.00) | 0.20 | flat |

The band at the electrons' edge, in eV from that edge, through k = (0.5, 0.5, 0):

| Distance (Å⁻¹) | Along [0 −1 −1] | Along [2 −1 1] | Along [−2 −1 1] |
| --- | --- | --- | --- |
| −0.24 | 0.2216 | 0.0470 | 0.0146 |
| −0.22 | 0.1954 | 0.0376 | 0.0122 |
| −0.20 | 0.1678 | 0.0295 | 0.0100 |
| −0.18 | 0.1402 | 0.0225 | 0.0081 |
| −0.16 | 0.1137 | 0.0167 | 0.0065 |
| −0.14 | 0.0891 | 0.0119 | 0.0050 |
| −0.12 | 0.0669 | 0.0082 | 0.0037 |
| −0.10 | 0.0473 | 0.0053 | 0.0026 |
| −0.08 | 0.0308 | 0.0032 | 0.0017 |
| −0.06 | 0.0176 | 0.0017 | 0.0010 |
| −0.04 | 0.0079 | 0.0008 | 0.0005 |
| −0.02 | 0.0021 | 0.0003 | 0.0002 |
| 0.00 | 0.0001 | 0.0001 | 0.0001 |
| 0.02 | 0.0021 | 0.0003 | 0.0002 |
| 0.04 | 0.0079 | 0.0008 | 0.0005 |
| 0.06 | 0.0176 | 0.0017 | 0.0010 |
| 0.08 | 0.0308 | 0.0032 | 0.0017 |
| 0.10 | 0.0473 | 0.0053 | 0.0026 |
| 0.12 | 0.0669 | 0.0082 | 0.0037 |
| 0.14 | 0.0891 | 0.0119 | 0.0050 |
| 0.16 | 0.1137 | 0.0167 | 0.0065 |
| 0.18 | 0.1402 | 0.0225 | 0.0081 |
| 0.20 | 0.1678 | 0.0295 | 0.0100 |
| 0.22 | 0.1954 | 0.0376 | 0.0122 |
| 0.24 | 0.2216 | 0.0470 | 0.0146 |

Its rises and masses are found in the same way. A rise that is smaller than the fit's miss gives only a rough mass.

| Along | Rise (meV) | Mass (mₑ) |
| --- | --- | --- |
| [0 −1 −1] | 7.80 | 0.78 |
| [2 −1 1] | 0.70 | 8.7 |
| [−2 −1 1] | 0.40 | 15 |

### Effective masses

The mass that counts for conduction averages over every valley and band that the carriers occupy. With one time τ between collisions, σ = ne²τ/m, so the calculated σ/τ and n give the tensor 1/m without any knowledge of τ.

For holes at 300 K, BoltzTraP2 returned these densities and conductivities, with σ/τ in 10¹⁶ S/(m s):

| Fermi level into the band (eV) | Holes per cm³ | xx | xy | xz | yy | yz | zz |
| --- | --- | --- | --- | --- | --- | --- | --- |
| −0.290 | 1.27×10¹⁶ | 0.0021 | −0.0002 | 0.0000 | 0.0056 | 0.0000 | 0.0001 |
| −0.270 | 2.76×10¹⁶ | 0.0046 | −0.0005 | 0.0000 | 0.0121 | 0.0000 | 0.0002 |
| −0.250 | 5.97×10¹⁶ | 0.0100 | −0.0011 | 0.0000 | 0.0263 | 0.0001 | 0.0005 |
| −0.230 | 1.29×10¹⁷ | 0.0216 | −0.0023 | 0.0001 | 0.0570 | 0.0002 | 0.0011 |
| −0.210 | 2.81×10¹⁷ | 0.0469 | −0.0050 | 0.0002 | 0.1235 | 0.0003 | 0.0023 |
| −0.190 | 6.08×10¹⁷ | 0.1017 | −0.0108 | 0.0005 | 0.2676 | 0.0007 | 0.0050 |
| −0.170 | 1.32×10¹⁸ | 0.2203 | −0.0235 | 0.0010 | 0.5798 | 0.0015 | 0.0109 |
| −0.150 | 2.86×10¹⁸ | 0.4770 | −0.0508 | 0.0022 | 1.2556 | 0.0033 | 0.0235 |
| −0.130 | 6.18×10¹⁸ | 1.0320 | −0.1099 | 0.0047 | 2.7166 | 0.0071 | 0.0509 |
| −0.110 | 1.34×10¹⁹ | 2.2275 | −0.2367 | 0.0102 | 5.8650 | 0.0153 | 0.1097 |
| −0.090 | 2.88×10¹⁹ | 4.7845 | −0.5062 | 0.0220 | 12.6038 | 0.0326 | 0.2352 |
| −0.070 | 6.15×10¹⁹ | 10.1711 | −1.0663 | 0.0469 | 26.8221 | 0.0680 | 0.4981 |

Between those rows, the 1.0×10¹⁷ holes per cm³ of a net doping of 10¹⁷ have this σ/τ, in the same unit:

```
    0.016716    -0.001783     0.000077
   -0.001783     0.043994     0.000116
    0.000077     0.000116     0.000824
```

Dividing by ne²/mₑ = 0.2818, also in that unit, gives 1/m in 1/mₑ:

```
    0.05932    -0.00633     0.00027
   -0.00633     0.15612     0.00041
    0.00027     0.00041     0.00293
```

Its principal masses are 6.4 along [0 1 0], 17 along [1 0 0] and over 30 along (−0.01, 0.00, 1.00). The conductivity mass of grains side by side is their harmonic mean, 13.7 mₑ. The Fermi level lies 0.237 eV from the edge, inside the gap, where one parabolic band of free electrons would hold 2.65×10¹⁵ per cm³. The density-of-states mass is therefore (1.00×10¹⁷/2.65×10¹⁵)^(2/3) = 11.2 mₑ.

With four different tenths of the k-points left out of the fit, though never the two at the edges, the conductivity mass is 13.75, 13.74, 13.74 and 13.74. Its largest change, 0.017 mₑ, is taken as the error from the sampling.

For electrons at 300 K, BoltzTraP2 returned these densities and conductivities, with σ/τ in 10¹⁶ S/(m s):

| Fermi level into the band (eV) | Electrons per cm³ | xx | xy | xz | yy | yz | zz |
| --- | --- | --- | --- | --- | --- | --- | --- |
| −0.254 | 1.06×10¹⁶ | 0.0062 | 0.0017 | 0.0040 | 0.0228 | 0.0127 | 0.0137 |
| −0.234 | 2.30×10¹⁶ | 0.0135 | 0.0036 | 0.0087 | 0.0495 | 0.0275 | 0.0297 |
| −0.214 | 4.98×10¹⁶ | 0.0292 | 0.0078 | 0.0189 | 0.1073 | 0.0595 | 0.0644 |
| −0.194 | 1.08×10¹⁷ | 0.0633 | 0.0169 | 0.0410 | 0.2326 | 0.1290 | 0.1395 |
| −0.174 | 2.34×10¹⁷ | 0.1371 | 0.0365 | 0.0889 | 0.5040 | 0.2796 | 0.3023 |
| −0.154 | 5.07×10¹⁷ | 0.2970 | 0.0791 | 0.1926 | 1.0919 | 0.6056 | 0.6548 |
| −0.134 | 1.10×10¹⁸ | 0.6430 | 0.1713 | 0.4171 | 2.3639 | 1.3109 | 1.4176 |
| −0.114 | 2.37×10¹⁸ | 1.3900 | 0.3701 | 0.9019 | 5.1100 | 2.8330 | 3.0645 |
| −0.094 | 5.11×10¹⁸ | 2.9961 | 0.7966 | 1.9449 | 11.0113 | 6.1015 | 6.6043 |
| −0.074 | 1.10×10¹⁹ | 6.4166 | 1.7014 | 4.1696 | 23.5699 | 13.0457 | 14.1398 |
| −0.054 | 2.32×10¹⁹ | 13.5628 | 3.5755 | 8.8319 | 49.7639 | 27.4796 | 29.8672 |
| −0.034 | 4.78×10¹⁹ | 27.9442 | 7.2808 | 18.2705 | 102.2950 | 56.2246 | 61.4496 |
| −0.014 | 9.43×10¹⁹ | 55.0409 | 14.0201 | 36.2402 | 200.5830 | 109.2930 | 120.6830 |

Between those rows, the 1.0×10¹⁷ electrons per cm³ of a net doping of 10¹⁷ have this σ/τ, in the same unit:

```
    0.0586     0.0156     0.0380
    0.0156     0.2155     0.1195
    0.0380     0.1195     0.1292
```

Dividing by ne²/mₑ = 0.2818, also in that unit, gives 1/m in 1/mₑ:

```
    0.208     0.055     0.135
    0.055     0.765     0.424
    0.135     0.424     0.459
```

Its principal masses are 0.93 along [0 1 1], 3.9 along [2 −1 1] and 10 along [−2 −1 1]. The conductivity mass of grains side by side is their harmonic mean, 2.10 mₑ. The Fermi level lies 0.196 eV from the edge, inside the gap, where one parabolic band of free electrons would hold 1.30×10¹⁶ per cm³. The density-of-states mass is therefore (1.00×10¹⁷/1.30×10¹⁶)^(2/3) = 3.91 mₑ.

With four different tenths of the k-points left out of the fit, though never the two at the edges, the conductivity mass is 2.095, 2.096, 2.098 and 2.093. Its largest change, 0.0029 mₑ, is taken as the error from the sampling. BoltzTraP2's four fits and sums, for both carriers, took 32 s on 4 CPUs (AMD EPYC).

Hotter carriers reach further from the edge, where a band is no longer a parabola and other valleys begin:

| Carriers | T (K) | Lightest | Middle | Heaviest | Conductivity mass | Density-of-states mass |
| --- | --- | --- | --- | --- | --- | --- |
| holes | 300 | 6.39 | 17.0 | over 30 | 13.7 | 11.2 |
| holes | 600 | 11.3 | over 30 | over 30 | 24.7 | 9.76 |
| holes | 900 | 16.7 | over 30 | over 30 | over 30 | 8.29 |
| electrons | 300 | 0.926 | 3.92 | 10.4 | 2.10 | 3.91 |
| electrons | 600 | 1.24 | 4.08 | 12.1 | 2.64 | 3.87 |
| electrons | 900 | 1.77 | 5.02 | 15.7 | 3.62 | 4.00 |

### Polarons

A carrier in a polar crystal polarises the ions round it, and drags that cloud along. The coupling comes from the gap between the electronic permittivity ε∞ and the static one ε₀, which were calculated with the infrared response:

```
    3.804    -0.140    -0.074
   -0.140     3.918     0.035
   -0.074     0.035     4.068
```

```
    6.842    -0.483    -0.263
   -0.483     7.408    -0.119
   -0.263    -0.119     8.239
```

For long waves along x, y and z the longitudinal modes are the zeros of ε(ω), and each contributes a part of 1/ε∞ − 1/ε₀, here divided by three for the mean over the directions. The strongest are:

| Wave along | Energy (meV) | Frequency (THz) | Part of 1/ε∞ − 1/ε₀ |
| --- | --- | --- | --- |
| z | 98.7 | 23.86 | 0.0153 |
| y | 102.6 | 24.82 | 0.0126 |
| y | 108.1 | 26.14 | 0.0113 |
| z | 91.6 | 22.16 | 0.0108 |
| x | 109.1 | 26.39 | 0.0101 |
| x | 98.9 | 23.91 | 0.0075 |
| x | 92.3 | 22.31 | 0.0049 |
| z | 106.6 | 25.77 | 0.0048 |
| x | 74.5 | 18.01 | 0.0047 |
| y | 90.8 | 21.96 | 0.0026 |
| y | 83.8 | 20.27 | 0.0026 |
| y | 53.0 | 12.82 | 0.0023 |
| x | 72.9 | 17.64 | 0.0019 |
| y | 56.8 | 13.74 | 0.0019 |
| x | 81.0 | 19.60 | 0.0018 |
| x | 59.8 | 14.45 | 0.0018 |
| x | 46.8 | 11.32 | 0.0017 |
| y | 20.8 | 5.04 | 0.0014 |
| z | 105.7 | 25.56 | 0.0013 |
| y | 65.8 | 15.92 | 0.0013 |
| z | 95.4 | 23.07 | 0.0011 |
| x | 39.9 | 9.64 | 0.0010 |
| x | 34.0 | 8.23 | 0.0010 |
| z | 20.7 | 5.01 | 0.0009 |
| z | 56.6 | 13.68 | 0.0008 |
| z | 52.1 | 12.59 | 0.0008 |
| z | 37.9 | 9.17 | 0.0008 |
| z | 87.5 | 21.16 | 0.0008 |
| x | 37.9 | 9.17 | 0.0007 |
| y | 46.5 | 11.25 | 0.0007 |

All of them add up to 0.1205. They are replaced by the one phonon that a slow carrier would absorb as often, which is 72.5 meV at 300 K.

For holes, with their conductivity mass at 300 K, Fröhlich's coupling is α = (1/ε∞ − 1/ε₀) √(m Ry/ħω) = 0.1205 × √(13.7 × 13.606/0.0725) = 6.12. Feynman's model ties the carrier by a spring to a second particle that stands for the cloud, and chooses its two frequencies v and w, in units of ω, to make the energy least. At 0 K they are 4.77 and 1.84, which binds the polaron by 498 meV. At 300 K the free energy is least for 6.73 and 1.80. The length √(ħ/mω) is 2.8 Å, so the radius is 2.8 × √(3v/(2(v² − w²))) = 1.4 Å. That is under 5 Å, no more than a few bonds, so the continuum fails: its binding isn't to be believed, and its mass and mobility aren't given. Such a carrier is likely to trap itself on one site and move by hopping.

For electrons, with their conductivity mass at 300 K, Fröhlich's coupling is α = (1/ε∞ − 1/ε₀) √(m Ry/ħω) = 0.1205 × √(2.10 × 13.606/0.0725) = 2.39. Feynman's model ties the carrier by a spring to a second particle that stands for the cloud, and chooses its two frequencies v and w, in units of ω, to make the energy least. At 0 K they are 3.31 and 2.66, which binds the polaron by 179 meV. At 300 K the free energy is least for 3.80 and 2.66. The length √(ħ/mω) is 7.1 Å, so the radius is 7.1 × √(3v/(2(v² − w²))) = 6.2 Å. That is only a few atoms, so the continuum is marginal. The mass rises by a factor of about (v/w)² = 2.04, and Hellwarth and Biaggio's formula gives a mobility of 6.2 cm²/(V s).

| Carriers | T (K) | Phonon (meV) | α | v | w | Radius (Å) | Mobility (cm²/(V s)) |
| --- | --- | --- | --- | --- | --- | --- | --- |
| holes | 300 | 72.5 | 6.12 | 6.73 | 1.80 | 1.4 | none |
| holes | 600 | 77.7 | 5.91 | 8.43 | 3.06 | 1.2 | none |
| holes | 900 | 78.7 | 5.87 | 10.58 | 4.70 | 1.1 | none |
| electrons | 300 | 72.5 | 2.39 | 3.80 | 2.66 | 6.2 | 6.2 |
| electrons | 600 | 77.7 | 2.31 | 5.65 | 4.20 | 5.3 | 2.4 |
| electrons | 900 | 78.7 | 2.29 | 7.75 | 6.02 | 4.7 | none |

The model takes one round, parabolic band, with its mass at 300 K in every row, and one phonon, and leaves out the short-range pull of the lattice, which can trap a carrier even where the radius is large.

### The undoped crystal, and its dopants

A band holds carriers as N = 2(m kT/2πħ²)^(3/2) levels at its edge would, with m the density-of-states mass above. Heat then excites nᵢ = √(N_c N_v) exp(−E_g/2kT) of each kind. The gap is 2.914 eV, as these bands have it, and is kept at its value for atoms at rest.

| T (K) | N_c (per cm³) | N_v (per cm³) | E_g/2kT | nᵢ (per cm³) | Fermi level above the valence top (eV) |
| --- | --- | --- | --- | --- | --- |
| 300 | 1.94×10²⁰ | 9.46×10²⁰ | 56.35 | 1.44×10⁻⁴ | 1.477 |
| 600 | 5.41×10²⁰ | 2.16×10²¹ | 28.18 | 6.27×10⁸ | 1.493 |
| 900 | 1.04×10²¹ | 3.11×10²¹ | 18.78 | 1.25×10¹³ | 1.499 |

A singly charged acceptor that kept the band's shape would hold one of its holes as a hydrogen atom does. With the mean static permittivity of 7.496, it is bound by 13.606 eV × 13.7/7.496² = 3330 meV, at a radius of 0.529 Å × 7.496/13.7 = 0.29 Å. That is under 5 Å, too small for this picture, so the real level depends on the dopant and is likely to be deep.

A singly charged donor that kept the band's shape would hold one of its electrons as a hydrogen atom does. With the mean static permittivity of 7.496, it is bound by 13.606 eV × 2.10/7.496² = 507 meV, at a radius of 0.529 Å × 7.496/2.10 = 1.9 Å. That is under 5 Å, too small for this picture, so the real level depends on the dopant and is likely to be deep.

Doping fills the band, which moves the absorption edge up once the Fermi level is inside it, and the free carriers reflect light below their plasma energy ħ√((σ/τ)/(ε_vac ε∞)), where ε_vac is the vacuum's permittivity. Carriers with a mass over 3 are left out. With a mean ε∞ of 3.93, at 300 K:

| Carriers | Per cm³ | Fermi level into the band (eV) | Mean σ/τ (10¹⁶ S/(m s)) | Plasma energy (eV) |
| --- | --- | --- | --- | --- |
| electrons | 10¹⁸ | −0.136 | 1.34 | 0.0129 |
| electrons | 10¹⁹ | −0.076 | 13.4 | 0.0409 |
| electrons | 10²⁰ | −0.012 | 133 | 0.129 |
| electrons | 10²¹ | +0.091 | 1150 | 0.379 |

### Limits

A mass's error bar is its largest change when a tenth of the k-points is left out of the fit. That covers the sampling alone, and not the functional or the model. Along [2 −1 1] and [−2 −1 1] the electrons' mass is over 3, so their motion that way would be by hopping, and band transport's values along it aren't to be believed. Spin–orbit coupling is left out of S1, though heavy elements make up much of a band edge in the run that relaxed the cell, so that side's mass is uncertain. Any open shell's filling is the one in which the run settled, and wasn't compared with others. No Boltzmann mobility is given. Moments that heat has disordered would scatter the carriers and change their bands, which this calculation leaves out. Whether the crystal can be doped is a question for its defects.
